# Local structure and the atoms' vibrations: Rb3Sb5Br28, polymorph S1

The nominal charges in Rb3Sb5Br28 are Rb +1, Sb +5 and Br -1.

The phonons here are calculated in the learned interatomic potential that was used for the structure search.

Total scattering and X-ray absorption fine structure see distances between atoms, blurred by vibration. Neighbours tend to move together, so the blur is less than their separate motions would give. For two atoms joined by the unit vector d, the mean square relative displacement is σ² = d·U₁·d + d·U₂·d − 2⟨(d·u₁)(d·u₂)⟩, where U is an atom's own mean square displacement and the last term is summed over all the phonons with their phases.

## Polymorph S1

The phonons are the learned potential's, from a supercell of 1296 atoms and a mesh of 10×8×6 wave vectors. Distances are those of its static structure, with no thermal expansion.

### Near contacts

Each row is a set of contacts that symmetry makes equal, in the first shell of its two elements. Two elements are listed if their shortest distance is within 1.25 times the larger of their nearest-neighbour distances. A shell ends at the widest gap in their distances that begins within 1.35 times the shortest. σ² is in Å². The last column is the share of the two atoms' separate motion at 300 K that their moving together removes.

| Pair | Length (Å) | In the primitive cell | σ² at 20 K | σ² at 100 K | σ² at 200 K | σ² at 300 K | σ² at 450 K | σ² at 600 K | Correlation |
| --- | --- | --- | --- | --- | --- | --- | --- | --- | --- |
| Br–Br | 2.298 | 1 | 0.0014 | 0.0014 | 0.0017 | 0.0022 | 0.0030 | 0.0039 | 98% |
| Br–Br | 2.301 | 1 | 0.0014 | 0.0015 | 0.0018 | 0.0023 | 0.0032 | 0.0041 | 97% |
| Rb–Br | 3.511 | 1 | 0.0052 | 0.0112 | 0.0209 | 0.0310 | 0.0462 | 0.0615 | 60% |
| Rb–Br | 3.553 | 1 | 0.0059 | 0.0136 | 0.0258 | 0.0383 | 0.0571 | 0.0760 | 56% |
| Rb–Br | 3.556 | 1 | 0.0060 | 0.0138 | 0.0261 | 0.0387 | 0.0578 | 0.0769 | 57% |
| Rb–Br | 3.557 | 1 | 0.0056 | 0.0123 | 0.0233 | 0.0345 | 0.0515 | 0.0685 | 55% |
| Rb–Br | 3.562 | 1 | 0.0056 | 0.0125 | 0.0236 | 0.0350 | 0.0522 | 0.0695 | 53% |
| Rb–Br | 3.567 | 1 | 0.0068 | 0.0167 | 0.0320 | 0.0476 | 0.0711 | 0.0947 | 61% |
| Rb–Br | 3.570 | 1 | 0.0066 | 0.0163 | 0.0312 | 0.0464 | 0.0693 | 0.0923 | 62% |
| Rb–Br | 3.590 | 1 | 0.0063 | 0.0152 | 0.0290 | 0.0430 | 0.0643 | 0.0856 | 53% |
| Rb–Br | 3.595 | 1 | 0.0065 | 0.0159 | 0.0305 | 0.0453 | 0.0677 | 0.0901 | 51% |
| Rb–Br | 3.599 | 1 | 0.0064 | 0.0156 | 0.0297 | 0.0442 | 0.0660 | 0.0879 | 55% |
| Rb–Br | 3.601 | 1 | 0.0063 | 0.0154 | 0.0294 | 0.0437 | 0.0653 | 0.0869 | 51% |
| Rb–Br | 3.604 | 1 | 0.0063 | 0.0151 | 0.0287 | 0.0427 | 0.0637 | 0.0848 | 53% |
| Rb–Br | 3.610 | 1 | 0.0067 | 0.0169 | 0.0323 | 0.0480 | 0.0717 | 0.0955 | 60% |
| Rb–Br | 3.623 | 1 | 0.0067 | 0.0170 | 0.0325 | 0.0484 | 0.0723 | 0.0962 | 44% |
| Rb–Br | 3.629 | 1 | 0.0065 | 0.0164 | 0.0314 | 0.0467 | 0.0698 | 0.0929 | 40% |
| Rb–Br | 3.629 | 1 | 0.0066 | 0.0165 | 0.0317 | 0.0471 | 0.0703 | 0.0937 | 48% |
| Rb–Br | 3.630 | 1 | 0.0072 | 0.0195 | 0.0375 | 0.0559 | 0.0835 | 0.1112 | 47% |
| Rb–Br | 3.645 | 1 | 0.0071 | 0.0183 | 0.0352 | 0.0524 | 0.0783 | 0.1043 | 51% |
| Rb–Br | 3.650 | 1 | 0.0074 | 0.0198 | 0.0383 | 0.0570 | 0.0852 | 0.1135 | 48% |
| Rb–Br | 3.654 | 1 | 0.0072 | 0.0190 | 0.0367 | 0.0546 | 0.0816 | 0.1087 | 51% |
| Rb–Br | 3.665 | 1 | 0.0072 | 0.0192 | 0.0370 | 0.0551 | 0.0824 | 0.1098 | 41% |
| Rb–Br | 3.686 | 1 | 0.0069 | 0.0178 | 0.0341 | 0.0508 | 0.0759 | 0.1011 | 39% |
| Rb–Br | 3.692 | 1 | 0.0070 | 0.0183 | 0.0352 | 0.0524 | 0.0783 | 0.1043 | 33% |
| Rb–Br | 3.699 | 1 | 0.0084 | 0.0240 | 0.0465 | 0.0694 | 0.1038 | 0.1383 | 35% |
| Rb–Br | 3.706 | 1 | 0.0073 | 0.0195 | 0.0375 | 0.0559 | 0.0836 | 0.1113 | 37% |
| Rb–Br | 3.738 | 1 | 0.0084 | 0.0244 | 0.0475 | 0.0708 | 0.1059 | 0.1411 | 34% |
| Rb–Br | 3.773 | 1 | 0.0078 | 0.0221 | 0.0428 | 0.0637 | 0.0953 | 0.1270 | 26% |
| Rb–Br | 3.779 | 1 | 0.0086 | 0.0255 | 0.0495 | 0.0739 | 0.1106 | 0.1473 | 27% |
| Rb–Br | 3.795 | 1 | 0.0080 | 0.0228 | 0.0441 | 0.0658 | 0.0984 | 0.1311 | 25% |
| Rb–Br | 3.833 | 1 | 0.0085 | 0.0251 | 0.0488 | 0.0728 | 0.1089 | 0.1451 | 19% |
| Sb–Br | 2.498 | 1 | 0.0014 | 0.0015 | 0.0021 | 0.0028 | 0.0039 | 0.0051 | 98% |
| Sb–Br | 2.501 | 1 | 0.0015 | 0.0016 | 0.0022 | 0.0029 | 0.0041 | 0.0054 | 95% |
| Sb–Br | 2.504 | 1 | 0.0014 | 0.0015 | 0.0021 | 0.0028 | 0.0040 | 0.0052 | 96% |
| Sb–Br | 2.508 | 1 | 0.0015 | 0.0016 | 0.0021 | 0.0029 | 0.0041 | 0.0053 | 99% |
| Sb–Br | 2.510 | 1 | 0.0015 | 0.0016 | 0.0021 | 0.0029 | 0.0041 | 0.0054 | 96% |
| Sb–Br | 2.514 | 1 | 0.0015 | 0.0016 | 0.0022 | 0.0029 | 0.0042 | 0.0055 | 97% |
| Sb–Br | 2.526 | 1 | 0.0015 | 0.0017 | 0.0024 | 0.0032 | 0.0046 | 0.0060 | 94% |
| Sb–Br | 2.526 | 1 | 0.0015 | 0.0017 | 0.0023 | 0.0031 | 0.0044 | 0.0058 | 93% |
| Sb–Br | 2.527 | 1 | 0.0015 | 0.0017 | 0.0023 | 0.0032 | 0.0045 | 0.0059 | 94% |
| Sb–Br | 2.528 | 1 | 0.0015 | 0.0016 | 0.0023 | 0.0031 | 0.0044 | 0.0057 | 97% |
| Sb–Br | 2.534 | 1 | 0.0015 | 0.0017 | 0.0024 | 0.0032 | 0.0046 | 0.0060 | 94% |
| Sb–Br | 2.544 | 1 | 0.0016 | 0.0017 | 0.0024 | 0.0033 | 0.0048 | 0.0062 | 94% |
| Sb–Br | 2.551 | 1 | 0.0016 | 0.0018 | 0.0025 | 0.0034 | 0.0049 | 0.0064 | 92% |
| Sb–Br | 2.552 | 1 | 0.0016 | 0.0018 | 0.0025 | 0.0035 | 0.0050 | 0.0065 | 94% |
| Sb–Br | 2.553 | 1 | 0.0016 | 0.0018 | 0.0025 | 0.0035 | 0.0050 | 0.0065 | 93% |
| Sb–Br | 2.554 | 1 | 0.0016 | 0.0018 | 0.0026 | 0.0036 | 0.0051 | 0.0067 | 93% |
| Sb–Br | 2.554 | 1 | 0.0016 | 0.0018 | 0.0025 | 0.0035 | 0.0050 | 0.0065 | 92% |
| Sb–Br | 2.558 | 1 | 0.0016 | 0.0018 | 0.0026 | 0.0035 | 0.0050 | 0.0066 | 92% |
| Sb–Br | 2.559 | 1 | 0.0016 | 0.0018 | 0.0026 | 0.0036 | 0.0051 | 0.0067 | 93% |
| Sb–Br | 2.567 | 1 | 0.0016 | 0.0019 | 0.0027 | 0.0037 | 0.0053 | 0.0070 | 92% |
| Sb–Br | 2.570 | 1 | 0.0017 | 0.0019 | 0.0027 | 0.0038 | 0.0054 | 0.0071 | 93% |
| Sb–Br | 2.571 | 1 | 0.0017 | 0.0019 | 0.0027 | 0.0038 | 0.0054 | 0.0071 | 93% |
| Sb–Br | 2.573 | 1 | 0.0017 | 0.0019 | 0.0027 | 0.0038 | 0.0055 | 0.0072 | 92% |
| Sb–Br | 2.586 | 1 | 0.0017 | 0.0020 | 0.0029 | 0.0040 | 0.0058 | 0.0076 | 93% |

Where a shell is narrow, a measurement sees its thermal σ² and the static variance of its lengths added together. By kind, and split at any gap of over 0.2 Å, these are:

| Pair | Contacts in the primitive cell | Mean length (Å) | Static variance (Å²) | Thermal σ² at 20 K (Å²) | At 300 K | Range of lengths (Å) | Range of σ² at 300 K |
| --- | --- | --- | --- | --- | --- | --- | --- |
| Br–Br | 2 | 2.300 | 0.0000 | 0.0014 | 0.0022 | 2.298 to 2.301 | 0.0022 to 0.0023 |
| Rb–Br | 30 | 3.643 | 0.0062 | 0.0069 | 0.0510 | 3.511 to 3.833 | 0.0310 to 0.0739 |
| Sb–Br | 24 | 2.540 | 0.0006 | 0.0016 | 0.0033 | 2.498 to 2.586 | 0.0028 to 0.0040 |

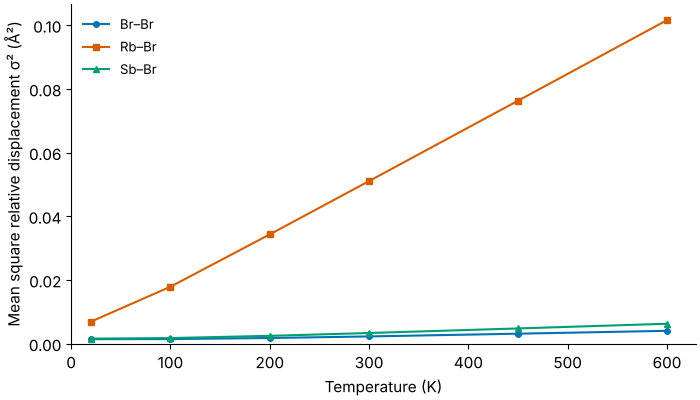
The mean σ² of each kind of near contact in S1. A stiff bond has a small value that rises slowly.

### Pair distribution

Every pair within 13.5 Å adds a Gaussian of variance σ² at its distance. With ρᵢⱼ(r) the pairs of two elements per Å and per atom, each counted from both of its atoms, ρ the atoms per Å³ and w an element's weight, G(r) = Σ wᵢ·wⱼ·ρᵢⱼ(r)/(⟨w⟩²·r) − 4πr·ρ. Here ρ = 1/34.259. For X-rays w is taken as the atomic number, and for neutrons it is the natural element's scattering length in pymatgen's table. At 300 K, in 1/Å²:

| r (Å) | X-rays | neutrons |
| --- | --- | --- |
| 1.20 | −0.44 | −0.44 |
| 1.30 | −0.48 | −0.48 |
| 1.40 | −0.51 | −0.51 |
| 1.50 | −0.55 | −0.55 |
| 1.60 | −0.59 | −0.59 |
| 1.70 | −0.62 | −0.62 |
| 1.80 | −0.66 | −0.66 |
| 1.90 | −0.70 | −0.70 |
| 2.00 | −0.73 | −0.73 |
| 2.10 | −0.77 | −0.77 |
| 2.20 | −0.77 | −0.76 |
| 2.30 | −0.49 | −0.42 |
| 2.40 | −0.50 | −0.61 |
| 2.50 | 2.71 | 1.51 |
| 2.60 | 1.61 | 0.76 |
| 2.70 | −0.80 | −0.86 |
| 2.80 | −1.01 | −1.00 |
| 2.90 | −1.02 | −1.01 |
| 3.00 | −1.01 | −0.99 |
| 3.10 | −0.95 | −0.92 |
| 3.20 | −0.79 | −0.73 |
| 3.30 | −0.42 | −0.31 |
| 3.40 | 0.36 | 0.61 |
| 3.50 | 1.61 | 2.08 |
| 3.60 | 2.47 | 3.10 |
| 3.70 | 2.09 | 2.64 |
| 3.80 | 1.15 | 1.54 |
| 3.90 | 0.48 | 0.76 |
| 4.00 | 0.09 | 0.29 |
| 4.10 | −0.18 | −0.03 |
| 4.20 | −0.36 | −0.27 |
| 4.30 | −0.46 | −0.44 |
| 4.40 | −0.50 | −0.54 |
| 4.50 | −0.51 | −0.61 |
| 4.60 | −0.54 | −0.67 |
| 4.70 | −0.59 | −0.72 |
| 4.80 | −0.63 | −0.76 |
| 4.90 | −0.63 | −0.76 |
| 5.00 | −0.44 | −0.54 |
| 5.10 | −0.17 | −0.23 |
| 5.20 | −0.34 | −0.44 |
| 5.30 | −0.44 | −0.56 |
| 5.40 | −0.40 | −0.51 |
| 5.50 | −0.35 | −0.45 |
| 5.60 | −0.27 | −0.36 |
| 5.70 | −0.13 | −0.23 |
| 5.80 | 0.08 | −0.04 |
| 5.90 | 0.32 | 0.18 |
| 6.00 | 0.51 | 0.39 |
| 6.10 | 0.60 | 0.54 |
| 6.20 | 0.58 | 0.61 |
| 6.30 | 0.50 | 0.62 |
| 6.40 | 0.40 | 0.58 |
| 6.50 | 0.28 | 0.49 |
| 6.60 | 0.16 | 0.37 |
| 6.70 | 0.04 | 0.23 |
| 6.80 | −0.05 | 0.12 |
| 6.90 | −0.06 | 0.07 |
| 7.00 | 0.02 | 0.10 |
| 7.10 | 0.16 | 0.17 |
| 7.20 | 0.31 | 0.26 |
| 7.30 | 0.42 | 0.33 |
| 7.40 | 0.46 | 0.35 |
| 7.50 | 0.43 | 0.30 |
| 7.60 | 0.32 | 0.18 |
| 7.70 | 0.17 | 0.02 |
| 7.80 | 0.00 | −0.14 |
| 7.90 | −0.16 | −0.30 |
| 8.00 | −0.31 | −0.42 |

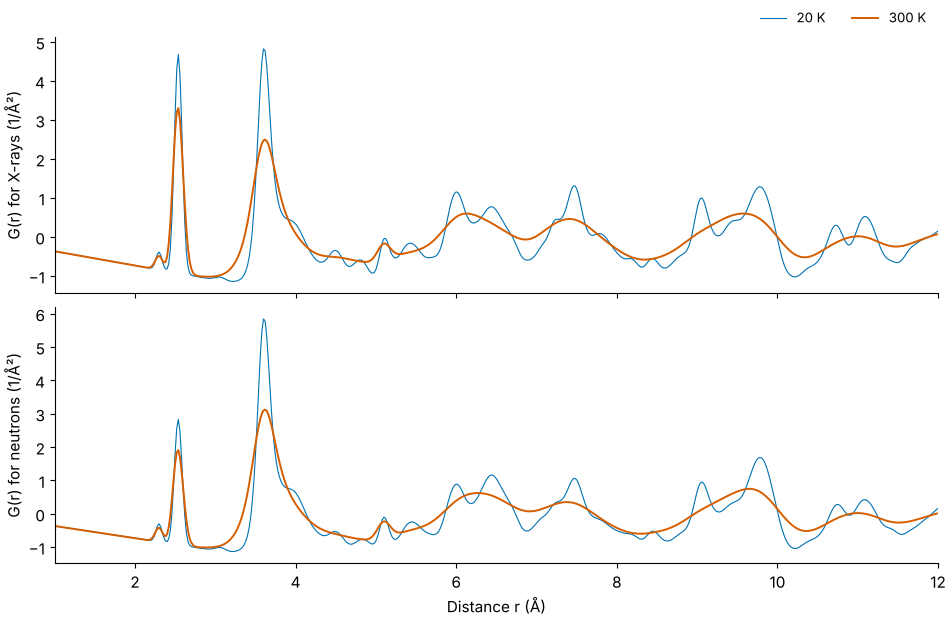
The reduced pair distribution function of S1 at 20 and 300 K, weighted for X-rays and for neutrons. The peaks' widths come from harmonic vibration alone, with no instrument's blur.

### Kinetic energies and isotopes

An atom's kinetic energy K is half of its share of every mode's energy, and its mean force constant is its mass times its mean square angular frequency. K exceeds the classical 3kT/2 by an amount that, when hot, goes as the force constant over the mass, so among one element's sites the stiffest draws the heavy isotopes most. Modes too soft to count elsewhere are given their classical energy here. For a nominal isotope one unit heavier than the element's mean mass m, whether or not it has one, ln β = (K/kT − 3/2)/(m + 1), to first order in the mass. For the first site below at 300 K that is (39.958/25.852 − 1.5)/(79.90 + 1) = 0.56×10⁻³. Between two phases at equilibrium the difference of their 1000 ln β is the vibrational part of the fractionation, per thousand. In the heaviest elements the nucleus's size matters more.

| Element | Atoms | Nearest neighbour (Å) | K at 20 K (meV) | K at 300 K | K at 600 K | Force constant (N/m) | 1000 ln β at 300 K | At 600 K |
| --- | --- | --- | --- | --- | --- | --- | --- | --- |
| Br | 1 | 2.526 | 10.158 | 39.958 | 78.152 | 76 | 0.56 | 0.14 |
| Br | 1 | 2.510 | 9.535 | 39.936 | 78.143 | 75 | 0.55 | 0.14 |
| Br | 1 | 2.571 | 10.339 | 39.912 | 78.128 | 73 | 0.54 | 0.14 |
| Br | 1 | 2.567 | 9.704 | 39.827 | 78.085 | 67 | 0.50 | 0.13 |
| Br | 1 | 2.527 | 10.153 | 39.947 | 78.147 | 75 | 0.56 | 0.14 |
| Br | 1 | 2.554 | 10.655 | 39.996 | 78.171 | 78 | 0.58 | 0.15 |
| Br | 1 | 2.528 | 8.998 | 39.830 | 78.089 | 68 | 0.50 | 0.13 |
| Br | 1 | 2.552 | 10.005 | 39.889 | 78.117 | 71 | 0.53 | 0.13 |
| Br | 1 | 2.570 | 10.342 | 39.910 | 78.127 | 73 | 0.54 | 0.14 |
| Br | 1 | 2.508 | 8.943 | 39.875 | 78.112 | 71 | 0.52 | 0.13 |
| Br | 1 | 2.501 | 10.145 | 39.990 | 78.169 | 78 | 0.58 | 0.15 |
| Br | 1 | 2.586 | 10.032 | 39.848 | 78.095 | 68 | 0.51 | 0.13 |
| Br | 1 | 2.534 | 10.312 | 39.967 | 78.157 | 76 | 0.57 | 0.14 |
| Br | 1 | 2.558 | 10.378 | 39.953 | 78.149 | 75 | 0.56 | 0.14 |
| Br | 1 | 2.514 | 8.716 | 39.805 | 78.076 | 66 | 0.49 | 0.12 |
| Br | 1 | 2.551 | 10.211 | 39.930 | 78.138 | 74 | 0.55 | 0.14 |
| Br | 1 | 2.504 | 9.447 | 39.948 | 78.149 | 75 | 0.56 | 0.14 |
| Br | 1 | 2.498 | 8.872 | 39.860 | 78.105 | 70 | 0.52 | 0.13 |
| Br | 1 | 2.301 | 8.869 | 40.097 | 78.231 | 86 | 0.63 | 0.16 |
| Br | 1 | 2.301 | 9.587 | 40.102 | 78.232 | 86 | 0.63 | 0.16 |
| Br | 1 | 2.544 | 10.085 | 39.935 | 78.141 | 74 | 0.55 | 0.14 |
| Br | 1 | 2.526 | 10.142 | 39.953 | 78.150 | 75 | 0.56 | 0.14 |
| Br | 1 | 2.553 | 9.827 | 39.870 | 78.107 | 70 | 0.52 | 0.13 |
| Br | 1 | 2.573 | 9.909 | 39.858 | 78.101 | 69 | 0.52 | 0.13 |
| Br | 1 | 2.554 | 10.142 | 39.920 | 78.133 | 73 | 0.55 | 0.14 |
| Br | 1 | 2.298 | 9.173 | 40.125 | 78.245 | 88 | 0.64 | 0.16 |
| Br | 1 | 2.559 | 10.174 | 39.916 | 78.130 | 73 | 0.54 | 0.14 |
| Br | 1 | 2.298 | 8.916 | 40.104 | 78.235 | 87 | 0.63 | 0.16 |
| Rb | 1 | 3.511 | 5.785 | 39.072 | 77.703 | 20 | 0.13 | 0.03 |
| Rb | 1 | 3.567 | 5.121 | 38.999 | 77.667 | 15 | 0.10 | 0.02 |
| Rb | 1 | 3.553 | 5.525 | 39.041 | 77.688 | 18 | 0.12 | 0.03 |
| Sb | 1 | 2.526 | 16.104 | 41.493 | 78.935 | 268 | 0.86 | 0.22 |
| Sb | 1 | 2.498 | 12.066 | 40.609 | 78.486 | 180 | 0.58 | 0.15 |
| Sb | 1 | 2.501 | 16.158 | 41.512 | 78.945 | 270 | 0.86 | 0.22 |
| Sb | 1 | 2.527 | 16.115 | 41.503 | 78.940 | 269 | 0.86 | 0.22 |
| Sb | 1 | 2.504 | 12.098 | 40.642 | 78.502 | 184 | 0.59 | 0.15 |

## Limits

As a test, six supercells were drawn from the harmonic phonons' own distribution of displacements, with zero-point motion. This is the rms force that the harmonic constants miss in them, as a share of the whole, at the first of 100, 300 and 600 K where it passes 40%. The test's supercell is smaller than the phonons', and has harmonic constants of its own. A large share need not shift an element's mean frequency much.

| T (K) | All atoms of S1 | Br | Rb | Sb |
| --- | --- | --- | --- | --- |
| 300 | 43% | 46% | 53% | 36% |

The motion is harmonic, so the peaks are symmetric. These values have no error bar of their own. In S1 43% of the rms force at 300 K isn't harmonic, so its values at that temperature and above are rough. No separate long-range electric term is added to the phonons, so the splitting of longitudinal from transverse optical modes is missing at Γ and rough near it.
